# The orderings of Rb3Li2Tl2Ag2Sb9O27 on framework F2

The nominal charges in Rb3Li2Tl2Ag2Sb9O27 are Rb +1, Li +1, Tl +1, Ag +1, Sb +5 and O -2. This lists ways in which its elements can be arranged on one framework, each relaxed, atoms and cell together. These energies come from a learned interatomic potential, not from DFT, and are for static structures at zero pressure.

Framework F2 was taken from state S2589. In its cell of 45 atoms, Li, Rb, Ag and Tl share sites, which gives 7560 arrangements. With the shared sites taken as alike it has space group Pm, and 2 symmetry operations map the cell on itself. 1440 distinct ones were relaxed. A lattice cluster expansion proposed most of them, by importance sampling, but every energy is the potential's own. In 156 the atoms left the framework as they relaxed.

The mean cell, in Å and degrees: a 3.944, b 11.816, c 11.802, α 90.0, β 90.0, γ 90.0
Its other atoms, in fractional coordinates:
Sb 0.507 0.167 0.166
Sb 0.507 0.500 0.167
Sb 0.507 0.168 0.833
Sb 0.507 0.168 0.500
Sb 0.507 0.834 0.499
Sb 0.507 0.502 0.499
Sb 0.507 0.835 0.166
Sb 0.507 0.501 0.832
Sb 0.507 0.834 0.832
O 0.008 0.832 0.169
O 0.508 0.334 0.164
O 0.508 0.335 0.837
O 0.007 0.169 0.834
O 0.509 0.846 0.333
O 0.510 0.161 0.333
O 0.509 0.496 0.333
O 0.007 0.499 0.832
O 0.510 0.001 0.158
O 0.509 0.167 0.999
O 0.506 0.828 0.666
O 0.505 0.175 0.667
O 0.507 0.002 0.509
O 0.507 0.501 0.665
O 0.511 0.830 0.000
O 0.509 0.667 0.833
O 0.507 0.001 0.832
O 0.007 0.835 0.832
O 0.008 0.506 0.170
O 0.510 0.506 0.001
O 0.007 0.837 0.501
O 0.507 0.334 0.496
O 0.007 0.498 0.498
O 0.507 0.668 0.493
O 0.007 0.166 0.165
O 0.510 0.668 0.177
O 0.007 0.168 0.501
The shared sites:
1 0.995 0.002 0.995
2 0.014 0.673 0.666
3 0.016 0.333 0.668
4 0.966 0.667 0.999
5 0.007 0.668 0.310
6 0.003 0.339 0.345
7 0.004 0.334 0.995
8 0.987 0.000 0.333
9 0.023 0.002 0.657

Each line gives the elements on the shared sites in that order, the space group before relaxing if it isn't P1, the number of arrangements that symmetry makes the same as this one, the relaxed volume in Å³/atom, and the energy in meV per atom above the lowest state of Rb3Li2Tl2Ag2Sb9O27 that the search found. These are the 100 lowest of the 1440, in no order.

Li Tl Li Rb Ag Tl Rb Ag Rb, ×2, 12.26, +100.8, left the framework
Ag Rb Tl Li Tl Rb Li Ag Rb, ×2, 12.25, +101.0
Ag Li Rb Ag Rb Rb Tl Tl Li, ×2, 12.18, +100.4
Rb Rb Ag Rb Tl Ag Tl Li Li, ×2, 12.18, +100.4
Rb Tl Li Ag Ag Rb Tl Li Rb, ×2, 12.26, +100.8, left the framework
Li Tl Rb Ag Ag Tl Li Rb Rb, ×2, 12.25, +100.6
Li Rb Ag Li Tl Tl Ag Rb Rb, ×2, 12.25, +100.8
Rb Li Li Ag Tl Tl Ag Rb Rb, ×2, 12.19, +100.4
Li Rb Tl Li Tl Ag Ag Rb Rb, ×2, 12.25, +100.6
Rb Tl Rb Ag Ag Li Tl Li Rb, ×2, 12.25, +100.6
Li Ag Rb Ag Tl Rb Rb Tl Li, ×2, 12.19, +100.8
Li Ag Tl Rb Rb Tl Rb Li Ag, ×2, 12.25, +100.8
Li Rb Ag Rb Rb Tl Li Tl Ag, Pm, ×1, 12.18, +100.4
Rb Ag Ag Li Rb Tl Rb Li Tl, ×2, 12.26, +100.7
Tl Ag Li Ag Rb Tl Li Rb Rb, ×2, 12.19, +100.5
Li Ag Rb Tl Tl Rb Rb Li Ag, ×2, 12.25, +100.8
Li Ag Rb Ag Tl Rb Tl Rb Li, ×2, 12.19, +100.3
Li Tl Tl Li Rb Ag Ag Rb Rb, ×2, 12.25, +100.8
Li Rb Rb Li Ag Tl Tl Ag Rb, ×2, 12.18, +100.8
Rb Li Tl Tl Rb Ag Ag Li Rb, ×2, 12.27, +100.8, left the framework
Tl Ag Tl Rb Ag Rb Rb Li Li, ×2, 12.19, +100.5
Rb Rb Ag Tl Rb Ag Tl Li Li, ×2, 12.19, +100.7
Ag Li Tl Li Rb Rb Rb Tl Ag, ×2, 12.18, +100.8
Li Ag Li Tl Ag Rb Rb Tl Rb, ×2, 12.26, +100.8, left the framework
Li Tl Ag Li Rb Tl Ag Rb Rb, ×2, 12.25, +100.6
Rb Tl Ag Li Rb Tl Ag Li Rb, ×2, 12.26, +100.8
Ag Tl Li Tl Rb Rb Li Rb Ag, ×2, 12.19, +100.9
Li Li Tl Rb Tl Ag Rb Ag Rb, ×2, 12.26, +100.8, left the framework
Rb Ag Tl Rb Li Tl Rb Li Ag, ×2, 12.19, +100.8
Rb Tl Ag Rb Tl Ag Rb Li Li, ×2, 12.19, +100.9
Rb Ag Li Tl Ag Li Rb Rb Tl, ×2, 12.18, +101.0
Li Rb Ag Li Rb Tl Ag Tl Rb, ×2, 12.25, +100.8
Li Rb Ag Li Tl Rb Ag Rb Tl, ×2, 12.25, +101.0
Tl Li Tl Rb Rb Ag Ag Li Rb, ×2, 12.26, +100.9, left the framework
Li Tl Rb Ag Ag Rb Rb Li Tl, ×2, 12.19, +100.8
Li Rb Tl Li Rb Ag Ag Tl Rb, ×2, 12.25, +100.6
Rb Ag Tl Ag Rb Rb Li Li Tl, ×2, 12.26, +100.8, left the framework
Tl Tl Rb Ag Li Li Ag Rb Rb, ×2, 12.18, +100.1
Tl Rb Li Ag Tl Rb Ag Li Rb, ×2, 12.26, +100.8, left the framework
Li Rb Ag Rb Tl Tl Li Rb Ag, ×2, 12.19, +100.9
Tl Li Rb Rb Ag Tl Rb Ag Li, ×2, 12.19, +100.1
Li Tl Ag Rb Rb Tl Li Rb Ag, ×2, 12.18, +100.1
Li Ag Rb Ag Rb Tl Li Rb Tl, ×2, 12.25, +101.0
Ag Tl Li Ag Rb Rb Tl Li Rb, ×2, 12.26, +100.8, left the framework
Rb Ag Rb Tl Ag Tl Rb Li Li, ×2, 12.18, +100.4
Li Tl Ag Li Rb Rb Ag Rb Tl, ×2, 12.25, +100.8
Rb Tl Ag Rb Rb Li Tl Li Ag, ×2, 12.18, +100.8
Ag Tl Rb Ag Tl Li Rb Rb Li, ×2, 12.26, +100.9, left the framework
Ag Rb Rb Li Li Tl Tl Ag Rb, ×2, 12.19, +100.9
Li Tl Ag Rb Rb Tl Rb Li Ag, ×2, 12.25, +100.6
Li Tl Ag Tl Rb Rb Li Rb Ag, Pm, ×1, 12.19, +100.8
Tl Li Ag Li Rb Tl Ag Rb Rb, ×2, 12.18, +100.4
Li Rb Tl Li Rb Ag Ag Rb Tl, ×2, 12.25, +100.8
Li Rb Ag Tl Rb Tl Ag Rb Li, ×2, 12.18, +100.8
Li Ag Rb Ag Tl Tl Rb Rb Li, ×2, 12.19, +100.7
Li Rb Rb Rb Tl Ag Li Ag Tl, ×2, 12.18, +100.1
Li Tl Ag Rb Rb Tl Ag Rb Li, ×2, 12.18, +101.0
Ag Rb Rb Li Li Tl Rb Ag Tl, ×2, 12.18, +100.3
Rb Rb Tl Ag Li Li Ag Tl Rb, ×2, 12.19, +100.5
Li Rb Ag Li Rb Tl Ag Rb Tl, ×2, 12.25, +100.6
Tl Li Rb Li Ag Rb Rb Ag Tl, ×2, 12.25, +100.8
Ag Rb Rb Tl Tl Li Ag Li Rb, Pm, ×1, 12.19, +100.8
Ag Li Rb Ag Rb Tl Tl Rb Li, ×2, 12.19, +100.7
Ag Tl Rb Ag Rb Rb Tl Li Li, ×2, 12.26, +100.8
Ag Li Rb Rb Rb Li Ag Tl Tl, ×2, 12.26, +100.9, left the framework
Tl Rb Li Li Rb Ag Rb Ag Tl, ×2, 12.26, +100.9, left the framework
Li Tl Li Rb Ag Ag Rb Tl Rb, ×2, 12.27, +100.9, left the framework
Rb Ag Li Tl Ag Li Tl Rb Rb, ×2, 12.18, +100.8
Rb Li Rb Tl Ag Rb Tl Ag Li, ×2, 12.20, +100.5
Li Tl Li Ag Ag Tl Rb Rb Rb, ×2, 12.26, +100.8, left the framework
Ag Rb Tl Li Li Rb Rb Ag Tl, ×2, 12.19, +100.7
Li Tl Ag Li Rb Rb Ag Tl Rb, ×2, 12.25, +101.0
Rb Ag Ag Li Rb Rb Tl Li Tl, ×2, 12.26, +100.8
Li Tl Ag Rb Tl Rb Li Rb Ag, Pm, ×1, 12.19, +100.2
Tl Ag Tl Rb Li Rb Rb Li Ag, ×2, 12.18, +100.6
Li Ag Rb Ag Tl Rb Li Rb Tl, ×2, 12.25, +100.6
Li Rb Rb Tl Rb Ag Li Ag Tl, ×2, 12.19, +100.9
Li Ag Rb Tl Tl Li Rb Rb Ag, ×2, 12.26, +100.8, left the framework
Rb Li Rb Li Ag Ag Rb Tl Tl, ×2, 12.25, +100.8
Tl Tl Li Rb Rb Ag Li Ag Rb, ×2, 12.25, +101.0
Li Ag Tl Rb Tl Rb Rb Li Ag, ×2, 12.25, +100.6
Li Ag Rb Tl Rb Tl Rb Li Ag, ×2, 12.25, +101.0
Rb Ag Ag Li Tl Rb Li Rb Tl, ×2, 12.19, +101.0
Ag Rb Li Tl Rb Tl Li Rb Ag, ×2, 12.19, +100.5
Tl Ag Li Ag Tl Rb Rb Li Rb, ×2, 12.26, +100.8, left the framework
Rb Li Ag Li Tl Tl Ag Rb Rb, ×2, 12.19, +100.8
Rb Rb Rb Li Tl Ag Ag Tl Li, ×2, 12.26, +100.9, left the framework
Li Tl Ag Rb Rb Rb Tl Li Ag, ×2, 12.25, +100.6
Rb Ag Rb Tl Ag Rb Tl Li Li, ×2, 12.19, +100.7
Rb Ag Li Ag Rb Tl Li Rb Tl, ×2, 12.19, +100.9
Tl Ag Rb Ag Rb Li Tl Rb Li, ×2, 12.26, +100.9, left the framework
Ag Tl Li Rb Rb Tl Li Rb Ag, ×2, 12.19, +100.9
Rb Rb Ag Li Rb Tl Tl Li Ag, ×2, 12.26, +100.8
Li Tl Li Tl Ag Rb Rb Ag Rb, ×2, 12.26, +100.9, left the framework
Tl Li Rb Ag Rb Tl Ag Li Rb, ×2, 12.26, +100.8, left the framework
Ag Rb Li Tl Tl Rb Ag Rb Li, Pm, ×1, 12.19, +100.7
Li Rb Ag Rb Tl Rb Tl Li Ag, ×2, 12.25, +101.0
Tl Tl Li Rb Rb Li Rb Ag Ag, ×2, 12.18, +100.1
Li Ag Tl Tl Rb Rb Rb Li Ag, ×2, 12.25, +100.6
Tl Rb Li Rb Rb Ag Tl Ag Li, Pm, ×1, 12.19, +100.4

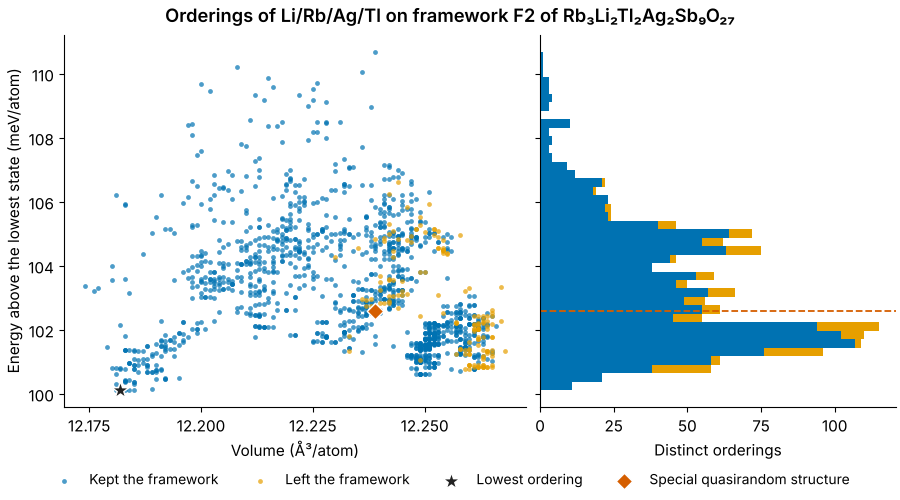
A sample of 1,440 orderings of Li/Rb/Ag/Tl in the 45-atom cell of framework F2, weighted towards low energies, lies from +100.1 to +110.7 meV/atom once relaxed. The special quasirandom structure lies at +102.6. In 156 the atoms left the framework.
